# The orderings of Ca3Sc2P4O16 on framework F2

The nominal charges in Ca3Sc2P4O16 are Ca +2, Sc +3, P +5 and O -2. This lists ways in which its elements can be arranged on one framework, each relaxed, atoms and cell together. These energies come from a learned interatomic potential, not from DFT, and are for static structures at zero pressure.

Framework F2 was taken from state S2. In its cell of 50 atoms, Ca and Sc share sites, which gives 210 arrangements. With the shared sites taken as alike it has space group P1, and 1 symmetry operations map the cell on itself. Symmetry leaves 210 distinct ones, and all were relaxed.

The mean cell, in Å and degrees: a 4.948, b 8.746, c 14.875, α 85.8, β 89.5, γ 88.2
Its other atoms, in fractional coordinates:
P 0.037 0.440 0.511
P 0.107 0.411 0.986
P 0.503 0.239 0.268
P 0.986 0.739 0.225
P 0.530 0.940 0.024
P 0.535 0.904 0.488
P 0.851 0.748 0.774
P 0.470 0.232 0.721
O 0.610 0.816 0.409
O 0.835 0.458 0.435
O 0.691 0.168 0.342
O 0.736 0.641 0.235
O 0.324 0.463 0.480
O 0.178 0.343 0.075
O 0.900 0.910 0.215
O 0.409 0.395 0.292
O 0.385 0.999 0.103
O 0.850 0.500 0.990
O 0.256 0.138 0.262
O 0.147 0.686 0.144
O 0.658 0.263 0.181
O 0.146 0.728 0.313
O 0.977 0.543 0.583
O 0.781 0.999 0.503
O 0.078 0.303 0.920
O 0.337 0.953 0.943
O 0.007 0.598 0.792
O 0.208 0.148 0.741
O 0.612 0.769 0.038
O 0.444 0.811 0.570
O 0.427 0.405 0.710
O 0.889 0.849 0.850
O 0.027 0.272 0.543
O 0.309 0.021 0.463
O 0.557 0.703 0.768
O 0.582 0.168 0.636
O 0.970 0.825 0.688
O 0.657 0.210 0.802
O 0.797 0.023 0.004
O 0.323 0.518 0.957
The shared sites:
1 0.050 0.754 0.991
2 0.011 0.980 0.352
3 0.511 0.594 0.363
4 0.526 0.528 0.125
5 0.012 0.119 0.133
6 0.583 0.248 0.483
7 0.618 0.462 0.846
8 0.005 0.085 0.869
9 0.058 0.044 0.614
10 0.286 0.632 0.660

Each line gives the elements on the shared sites in that order, the space group before relaxing if it isn't P1, the number of arrangements that symmetry makes the same as this one, the relaxed volume in Å³/atom, and the energy in meV per atom above the lowest state of Ca3Sc2P4O16 that the search found. These are the 100 lowest of the 210, in no order.

Sc Ca Ca Ca Sc Sc Ca Ca Sc Ca, ×1, 12.85, +37.6
Ca Ca Sc Ca Ca Ca Sc Sc Ca Sc, ×1, 12.82, +31.0
Ca Ca Ca Sc Sc Ca Ca Ca Sc Sc, ×1, 12.95, +30.5
Ca Ca Sc Sc Ca Ca Ca Ca Sc Sc, ×1, 12.58, +32.0
Ca Ca Ca Ca Sc Ca Sc Sc Ca Sc, ×1, 12.71, +39.1
Ca Sc Sc Ca Sc Ca Ca Ca Sc Ca, ×1, 12.74, +35.9
Ca Sc Sc Sc Ca Ca Ca Ca Ca Sc, ×1, 12.67, +40.5
Ca Sc Sc Ca Sc Ca Ca Sc Ca Ca, ×1, 12.55, +18.9
Ca Sc Sc Ca Ca Ca Sc Ca Ca Sc, ×1, 12.84, +39.9
Sc Ca Ca Ca Sc Sc Ca Sc Ca Ca, ×1, 12.95, +31.6
Ca Ca Sc Sc Sc Ca Sc Ca Ca Ca, ×1, 12.74, +41.2
Ca Ca Ca Sc Sc Ca Ca Sc Ca Sc, ×1, 12.60, +21.9
Ca Ca Sc Sc Ca Ca Ca Sc Ca Sc, ×1, 12.66, +26.7
Ca Ca Sc Ca Sc Ca Ca Sc Sc Ca, ×1, 12.43, +13.3
Sc Ca Sc Ca Ca Sc Ca Sc Ca Ca, ×1, 12.84, +34.0
Ca Ca Sc Sc Ca Sc Ca Ca Ca Sc, ×1, 12.80, +40.3
Ca Ca Sc Ca Sc Sc Ca Ca Sc Ca, ×1, 12.77, +34.6
Ca Ca Ca Sc Sc Sc Ca Ca Ca Sc, ×1, 13.07, +27.7
Sc Sc Sc Ca Ca Ca Ca Ca Sc Ca, ×1, 12.66, +35.6
Sc Sc Ca Ca Sc Ca Ca Sc Ca Ca, ×1, 12.57, +39.0
Sc Sc Sc Ca Ca Ca Ca Sc Ca Ca, ×1, 12.61, +28.1
Ca Ca Ca Ca Sc Sc Sc Ca Ca Sc, ×1, 13.15, +39.2
Ca Ca Sc Ca Sc Sc Ca Sc Ca Ca, ×1, 12.81, +12.5
Sc Ca Sc Ca Ca Ca Ca Sc Sc Ca, ×1, 12.46, +35.2
Sc Ca Ca Ca Sc Ca Ca Sc Sc Ca, ×1, 12.49, +39.1
Sc Sc Sc Ca Ca Ca Ca Ca Ca Sc, ×1, 12.74, +22.8
Sc Sc Ca Ca Sc Ca Ca Ca Ca Sc, ×1, 12.63, +39.6
Ca Ca Sc Ca Ca Sc Sc Sc Ca Ca, ×1, 13.00, +33.9
Ca Ca Ca Sc Sc Sc Ca Ca Sc Ca, ×1, 13.01, +41.2
Sc Ca Ca Ca Sc Ca Ca Ca Sc Sc, ×1, 12.89, +26.5
Sc Ca Sc Ca Ca Ca Ca Ca Sc Sc, ×1, 12.79, +19.9
Ca Ca Sc Ca Sc Sc Ca Ca Ca Sc, ×1, 12.88, +15.0
Ca Ca Ca Ca Sc Sc Sc Sc Ca Ca, ×1, 12.91, +35.5
Sc Ca Sc Ca Sc Ca Sc Ca Ca Ca, ×1, 12.94, +31.2
Ca Ca Ca Sc Sc Sc Ca Sc Ca Ca, ×1, 12.89, +26.9
Sc Ca Ca Ca Sc Ca Ca Sc Ca Sc, ×1, 12.89, +37.4
Sc Ca Sc Ca Ca Ca Ca Sc Ca Sc, ×1, 12.78, +27.8
Ca Ca Sc Sc Ca Sc Ca Sc Ca Ca, ×1, 12.69, +39.5
Ca Sc Ca Ca Ca Sc Ca Sc Ca Sc, ×1, 12.85, +38.1
Ca Sc Sc Ca Ca Ca Sc Sc Ca Ca, ×1, 12.47, +27.9
Ca Sc Ca Ca Sc Ca Sc Sc Ca Ca, ×1, 12.58, +39.4
Ca Sc Sc Ca Sc Ca Ca Ca Ca Sc, ×1, 12.72, +19.7
Sc Ca Sc Ca Ca Sc Ca Ca Ca Sc, ×1, 12.92, +23.7
Ca Ca Sc Ca Sc Ca Ca Ca Sc Sc, ×1, 12.74, +10.0
Ca Ca Ca Ca Sc Ca Sc Sc Sc Ca, ×1, 12.53, +42.7
Ca Ca Sc Ca Ca Ca Sc Sc Sc Ca, ×1, 12.53, +34.0
Sc Ca Ca Ca Sc Sc Ca Ca Ca Sc, ×1, 12.93, +24.2
Ca Ca Sc Ca Sc Ca Ca Sc Ca Sc, ×1, 12.74, +0.5
Ca Ca Sc Sc Ca Ca Ca Sc Sc Ca, ×1, 12.26, +34.1
Ca Ca Ca Sc Sc Ca Ca Sc Sc Ca, ×1, 12.40, +35.2
Ca Sc Ca Ca Ca Ca Ca Sc Sc Sc, ×1, 12.62, +38.4
Ca Sc Ca Sc Sc Ca Ca Sc Ca Ca, ×1, 12.60, +40.4
Ca Sc Sc Sc Ca Ca Ca Sc Ca Ca, ×1, 12.48, +36.5
Ca Ca Ca Ca Sc Sc Ca Sc Ca Sc, ×1, 12.93, +16.5
Ca Ca Sc Ca Sc Sc Sc Ca Ca Ca, ×1, 12.98, +31.3
Sc Ca Sc Ca Ca Ca Sc Ca Sc Ca, ×1, 12.72, +41.5
Ca Ca Ca Sc Ca Sc Ca Sc Sc Ca, ×1, 12.98, +36.7
Ca Ca Sc Ca Ca Sc Ca Sc Ca Sc, ×1, 12.85, +21.7
Sc Sc Sc Ca Ca Ca Sc Ca Ca Ca, ×1, 12.86, +39.9
Sc Sc Ca Ca Ca Ca Ca Sc Ca Sc, ×1, 12.88, +33.2
Ca Sc Ca Ca Sc Sc Ca Ca Ca Sc, ×1, 12.94, +40.3
Sc Sc Ca Ca Ca Ca Ca Ca Sc Sc, ×1, 12.95, +38.3
Ca Ca Ca Ca Sc Sc Ca Ca Sc Sc, ×1, 13.00, +32.2
Sc Ca Sc Sc Ca Ca Ca Ca Sc Ca, ×1, 12.68, +39.0
Ca Ca Sc Sc Sc Sc Ca Ca Ca Ca, ×1, 12.96, +39.7
Sc Ca Sc Ca Sc Ca Ca Ca Ca Sc, ×1, 12.80, +8.5
Ca Ca Sc Sc Sc Ca Ca Sc Ca Ca, ×1, 12.60, +26.3
Sc Ca Ca Ca Sc Sc Sc Ca Ca Ca, ×1, 13.22, +42.5
Ca Ca Sc Ca Ca Ca Ca Sc Sc Sc, ×1, 12.65, +20.7
Ca Ca Ca Ca Sc Ca Ca Sc Sc Sc, ×1, 12.74, +25.2
Ca Ca Sc Sc Ca Ca Sc Ca Ca Sc, ×1, 13.22, +34.8
Ca Ca Sc Ca Sc Ca Sc Ca Sc Ca, ×1, 12.57, +30.5
Sc Ca Sc Ca Ca Sc Sc Ca Ca Ca, ×1, 13.33, +39.0
Ca Sc Sc Ca Sc Ca Sc Ca Ca Ca, ×1, 12.68, +34.8
Ca Sc Ca Ca Sc Ca Ca Sc Ca Sc, ×1, 12.78, +21.1
Ca Sc Sc Ca Ca Ca Ca Sc Ca Sc, ×1, 12.63, +17.5
Ca Sc Ca Ca Sc Ca Ca Ca Sc Sc, ×1, 13.01, +34.6
Ca Sc Sc Ca Ca Ca Ca Ca Sc Sc, ×1, 12.86, +35.7
Ca Sc Sc Sc Sc Ca Ca Ca Ca Ca, ×1, 12.57, +34.3
Ca Ca Sc Sc Sc Ca Ca Ca Sc Ca, ×1, 12.59, +31.1
Ca Ca Sc Ca Sc Ca Sc Sc Ca Ca, ×1, 12.62, +21.3
Ca Sc Sc Ca Ca Ca Ca Sc Sc Ca, ×1, 12.52, +33.1
Ca Sc Ca Ca Sc Ca Ca Sc Sc Ca, ×1, 12.48, +35.1
Ca Sc Ca Sc Ca Ca Ca Sc Ca Sc, ×1, 12.79, +34.5
Ca Ca Sc Ca Sc Ca Sc Ca Ca Sc, ×1, 12.89, +21.6
Ca Ca Ca Sc Ca Ca Ca Sc Sc Sc, ×1, 12.72, +38.8
Ca Ca Sc Sc Ca Ca Sc Sc Ca Ca, ×1, 12.90, +41.7
Sc Ca Sc Ca Sc Sc Ca Ca Ca Ca, ×1, 12.78, +25.0
Ca Ca Sc Sc Sc Ca Ca Ca Ca Sc, ×1, 12.88, +22.0
Ca Sc Ca Ca Ca Ca Sc Sc Ca Sc, ×1, 12.79, +38.0
Ca Sc Ca Ca Sc Sc Ca Sc Ca Ca, ×1, 12.78, +34.8
Ca Ca Sc Ca Ca Sc Ca Sc Sc Ca, ×1, 12.79, +38.3
Sc Ca Sc Ca Sc Ca Ca Sc Ca Ca, ×1, 12.69, +23.6
Sc Ca Sc Ca Ca Ca Sc Ca Ca Sc, ×1, 13.22, +32.9
Ca Ca Ca Sc Ca Sc Ca Sc Ca Sc, ×1, 12.96, +33.8
Ca Ca Ca Ca Sc Sc Ca Sc Sc Ca, ×1, 12.86, +24.3
Sc Ca Sc Ca Sc Ca Ca Ca Sc Ca, ×1, 12.66, +15.7
Sc Ca Sc Sc Ca Ca Ca Ca Ca Sc, ×1, 12.80, +29.7
Ca Sc Ca Ca Sc Sc Ca Ca Sc Ca, ×1, 13.20, +37.5
Sc Sc Sc Ca Sc Ca Ca Ca Ca Ca, ×1, 12.62, +35.5

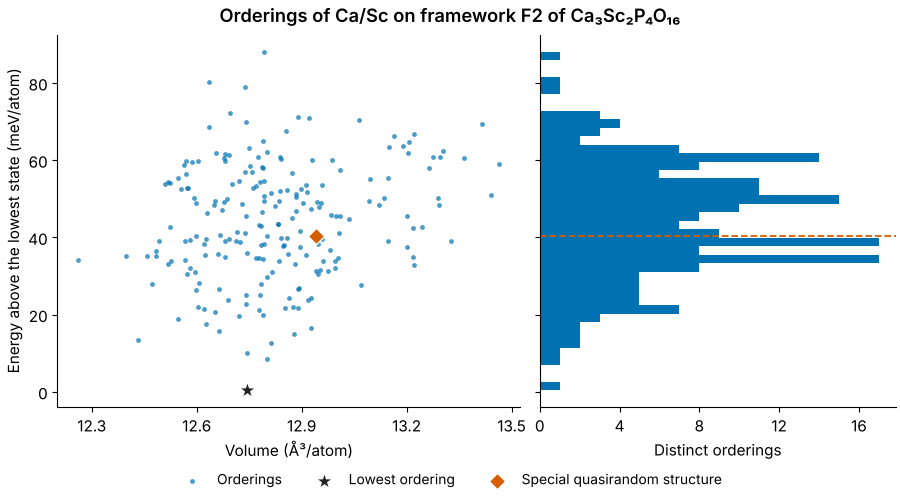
The 210 distinct orderings of Ca/Sc in the 50-atom cell of framework F2 lie from +0.5 to +88.1 meV/atom once relaxed. The special quasirandom structure lies at +40.3. The mean over all arrangements is +44.0.
